# Powder patterns and thermal motion: Pd2SCl6, polymorph S2

DFT here is VASP in r²SCAN+rVV10.

The nominal charges in Pd2SCl6 are Pd +4, S -2 and Cl -1.

The phonons here are calculated in the learned interatomic potential that was used for the structure search.

A powder pattern is how a laboratory would recognise the phase. The lines' places follow from the cell by Bragg's law, λ = 2d sin θ, and their strengths from the structure factor F = Σ f·exp(−2π² g·U·g)·exp(2πi g·r), summed over the atoms. Here g is the reciprocal vector of length 1/d, r an atom's place, U its tensor of mean square displacements, and f its scattering strength. For X-rays f starts at the atomic number and falls with sin θ/λ, and for neutrons it's a fixed length, which doesn't grow with the atomic number. Both come from standard tables for neutral, natural atoms. The wavelength is set to λ = 1.5406 Å (copper Kα₁) throughout.

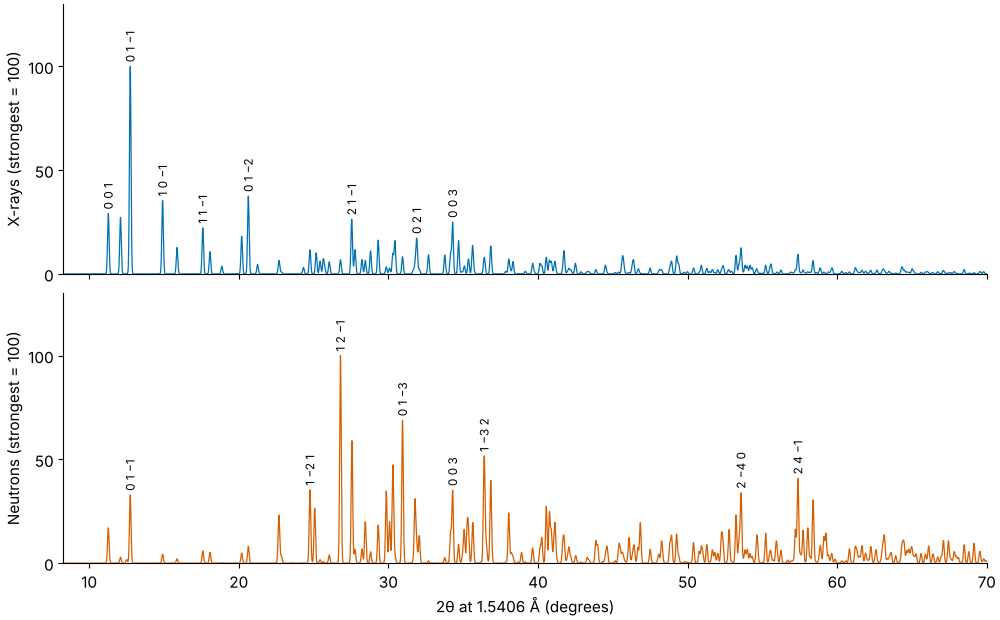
The calculated powder pattern of S2, for X-rays (top) and neutrons (bottom). Lines are given a full width of 0.12°, and some strong peaks are labelled, in the conventional cell of S2, by the reflection that adds the most at their top.

## Polymorph S2

DFT's static cell, in P-1, has a = 7.394, b = 7.835 and c = 8.751 Å, with α = 115.6°, β = 97.8° and γ = 96.2°. The thermal strain comes from the learned potential's phonons in twelve strained cells. To first order it is the elastic compliance times Σ E·γ/V, where E is a mode's energy with its zero-point part, γ its Grüneisen tensor and V the volume. At 300 K that gives 1.23%, 0.44% and 0.06% along a, b and c. The cell then has a = 7.485, b = 7.870 and c = 8.757 Å, with α = 114.3°, β = 97.5° and γ = 95.7°, which is 3.3% larger in volume. The fractional coordinates are left as DFT's.

### Thermal motion

An atom of mass m has U = Σ E·e·e*/(m·ω²), averaged over the mesh's wave vectors and summed over the branches, where E is a mode's energy with its zero-point part and e the atom's part of its eigenvector. These come from the learned potential's harmonic phonons, on a mesh of 10×10×10. A finite mesh misses a little of the longest waves' motion. At 300 K the distinct sites have the following, in Å², with B = 8π²U for the mean.

| Element and Wyckoff letter | x | y | z | Least U | Middle | Greatest | Mean U | B |
| --- | --- | --- | --- | --- | --- | --- | --- | --- |
| S i | 0.3383 | 0.2057 | 0.3062 | 0.0235 | 0.0290 | 0.0347 | 0.0290 | 2.29 |
| Cl i | 0.9005 | 0.7184 | 0.6192 | 0.0280 | 0.0506 | 0.1470 | 0.0752 | 5.94 |
| Cl i | 0.6783 | 0.0480 | 0.3326 | 0.0208 | 0.0309 | 0.0636 | 0.0384 | 3.03 |
| Cl i | 0.7199 | 0.8775 | 0.9532 | 0.0259 | 0.0389 | 0.1590 | 0.0746 | 5.89 |
| Cl i | 0.2430 | 0.5944 | 0.8962 | 0.0210 | 0.0268 | 0.0326 | 0.0268 | 2.12 |
| Cl i | 0.4436 | 0.6309 | 0.2782 | 0.0197 | 0.0260 | 0.0435 | 0.0297 | 2.35 |
| Cl i | 0.9467 | 0.2022 | 0.7593 | 0.0215 | 0.0224 | 0.0481 | 0.0307 | 2.42 |
| Pd i | 0.6308 | 0.0746 | 0.7015 | 0.0190 | 0.0198 | 0.0275 | 0.0221 | 1.74 |
| Pd c | 0.0000 | 0.5000 | 0.0000 | 0.0162 | 0.0208 | 0.0278 | 0.0216 | 1.70 |
| Pd e | 0.5000 | 0.5000 | 0.0000 | 0.0171 | 0.0210 | 0.0239 | 0.0207 | 1.63 |

| T (K) | Mean U of S | Mean U of Cl | Mean U of Pd |
| --- | --- | --- | --- |
| 0 | 0.0033 | 0.0048 | 0.0019 |
| 100 | 0.0105 | 0.0162 | 0.0075 |
| 200 | 0.0197 | 0.0309 | 0.0145 |
| 300 | 0.0290 | 0.0459 | 0.0216 |
| 400 | 0.0385 | 0.0610 | 0.0287 |
| 600 | 0.0575 | 0.0913 | 0.0430 |
| 900 | 0.0861 | 0.1368 | 0.0645 |

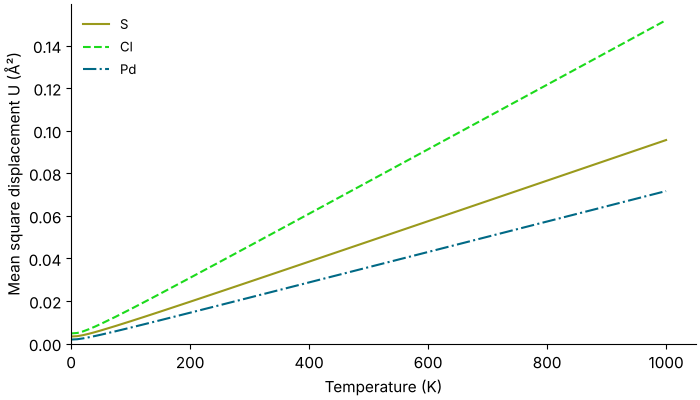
The harmonic mean square displacement along one direction in S2, averaged over directions and over each element's atoms. What remains at 0 K is zero-point motion.

### The strongest X-ray line, worked through

For 0 1 −1, d = 6.9397 Å, so 2θ = 12.75° and sin θ/λ = 0.0720 per Å. Each element's sum is over its atoms in the calculated cell of 18, and holds their phases and thermal factors.

| Element | f (electrons) | Sum, real part | Imaginary part |
| --- | --- | --- | --- |
| S | 14.98 | 1.595 | 0.000 |
| Cl | 16.02 | −0.758 | 0.000 |
| Pd | 44.45 | −3.362 | 0.000 |

Adding f times each sum gives |F| = 137.7 electrons. The line's strength is |F|² times the number of equivalent reflections, 2, times the Lorentz and polarisation factor (1 + cos²2θ)/(sin²θ·cos θ) = 159.4. Neutrons have the same form without the factor 1 + cos²2θ.

### Lines

From 2θ = 3.1° to 70°, 261 distinct reflections reach 1% of the strongest for X-rays or for neutrons. These are the 150 strongest. Reflections that overlap are listed apart.

| h k l | d (Å) | 2θ (°) | Equivalents | X-ray F (electrons) | X-ray strength (strongest = 100) | Neutron F (fm) | Neutron strength (strongest = 100) |
| --- | --- | --- | --- | --- | --- | --- | --- |
| 0 0 1 | 7.8379 | 11.28 | 2 | 65.6 | 29.1 | 14.4 | 17.0 |
| 1 0 0 | 7.3129 | 12.09 | 2 | 68.2 | 27.3 | 6.3 | 2.9 |
| 0 1 −1 | 6.9397 | 12.75 | 2 | 137.7 | 100.0 | 22.6 | 32.8 |
| 1 0 −1 | 5.9375 | 14.91 | 2 | 96.0 | 35.4 | 9.6 | 4.3 |
| 1 −1 0 | 5.5783 | 15.87 | 2 | 61.5 | 12.8 | 7.0 | 2.1 |
| 1 1 −1 | 5.0365 | 17.60 | 2 | 88.6 | 21.4 | 13.0 | 5.8 |
| 1 0 1 | 4.9036 | 18.08 | 2 | 64.4 | 10.7 | 12.7 | 5.2 |
| 0 1 1 | 4.3935 | 20.20 | 2 | 93.9 | 18.1 | 13.7 | 4.9 |
| 0 1 −2 | 4.3003 | 20.64 | 2 | 138.1 | 37.5 | 18.0 | 8.1 |
| −1 1 1 | 4.1767 | 21.26 | 2 | 49.7 | 4.6 | 1.2 | 0.0 |
| 0 0 2 | 3.9190 | 22.67 | 2 | 40.6 | 2.7 | 25.9 | 13.9 |
| 0 2 −1 | 3.9144 | 22.70 | 2 | 50.3 | 4.1 | 21.9 | 10.0 |
| 1 −2 1 | 3.5936 | 24.76 | 2 | 91.9 | 11.4 | 44.4 | 34.6 |
| 1 −1 2 | 3.5482 | 25.08 | 2 | 2.9 | 0.0 | 39.2 | 26.3 |
| 0 2 0 | 3.5349 | 25.17 | 2 | 88.5 | 10.2 | 2.5 | 0.1 |
| 2 −1 0 | 3.4993 | 25.43 | 2 | 69.3 | 6.1 | 10.0 | 1.7 |
| 0 2 −2 | 3.4699 | 25.65 | 2 | 74.7 | 7.0 | 6.5 | 0.7 |
| 1 −2 0 | 3.4182 | 26.05 | 2 | 69.4 | 5.8 | 15.8 | 4.0 |
| 1 2 −1 | 3.3242 | 26.80 | 2 | 77.2 | 6.8 | 81.4 | 100.0 |
| 2 1 −1 | 3.2363 | 27.54 | 2 | 121.6 | 15.9 | 4.2 | 0.3 |
| 2 −1 1 | 3.2335 | 27.56 | 2 | 101.9 | 11.1 | 64.1 | 58.7 |
| 1 0 2 | 3.2103 | 27.77 | 2 | 105.4 | 11.7 | 21.6 | 6.6 |
| −2 1 1 | 3.1585 | 28.23 | 2 | 82.6 | 7.0 | 22.4 | 6.8 |
| 1 −2 2 | 3.1336 | 28.46 | 2 | 79.7 | 6.4 | 36.0 | 17.4 |
| 2 0 1 | 3.0965 | 28.81 | 2 | 106.8 | 11.1 | 20.5 | 5.5 |
| 2 1 0 | 3.0437 | 29.32 | 2 | 131.6 | 16.3 | 37.9 | 18.3 |
| 1 2 0 | 2.9898 | 29.86 | 2 | 61.3 | 3.4 | 53.1 | 34.7 |
| 2 0 −2 | 2.9687 | 30.08 | 2 | 56.3 | 2.8 | 40.6 | 20.0 |
| −1 1 2 | 2.9480 | 30.29 | 2 | 102.1 | 9.1 | 61.3 | 44.9 |
| 2 1 −2 | 2.9416 | 30.36 | 2 | 36.3 | 1.1 | 21.6 | 5.6 |
| 0 1 2 | 2.9341 | 30.44 | 2 | 133.8 | 15.5 | 16.1 | 3.1 |
| 0 1 −3 | 2.8874 | 30.95 | 2 | 99.5 | 8.3 | 77.4 | 68.8 |
| −1 2 1 | 2.8139 | 31.78 | 2 | 68.7 | 3.7 | 51.8 | 29.3 |
| 2 −2 1 | 2.8060 | 31.87 | 2 | 101.7 | 8.1 | 25.4 | 7.0 |
| 0 2 1 | 2.8022 | 31.91 | 2 | 115.7 | 10.5 | 19.5 | 4.1 |
| 2 −2 0 | 2.7892 | 32.06 | 2 | 55.4 | 2.4 | 35.0 | 13.2 |
| 0 2 −3 | 2.7379 | 32.68 | 2 | 111.3 | 9.2 | 10.2 | 1.1 |
| 2 −1 2 | 2.6521 | 33.77 | 2 | 114.6 | 9.1 | 16.4 | 2.6 |
| 1 0 −3 | 2.6228 | 34.16 | 2 | 119.0 | 9.6 | 38.9 | 14.5 |
| 0 0 3 | 2.6126 | 34.30 | 2 | 192.0 | 24.7 | 60.5 | 34.7 |
| 0 3 −1 | 2.5839 | 34.69 | 2 | 156.7 | 16.1 | 31.4 | 9.1 |
| 2 1 1 | 2.5568 | 35.07 | 2 | 55.7 | 2.0 | 41.1 | 15.4 |
| 1 1 2 | 2.5429 | 35.27 | 2 | 2.8 | 0.0 | 43.1 | 16.7 |
| 1 −3 1 | 2.5369 | 35.35 | 2 | 107.4 | 7.2 | 40.0 | 14.3 |
| 2 2 −2 | 2.5183 | 35.62 | 2 | 141.7 | 12.4 | 35.2 | 11.0 |
| 2 −2 2 | 2.5156 | 35.66 | 2 | 52.7 | 1.7 | 33.7 | 10.0 |
| 1 −3 2 | 2.4674 | 36.38 | 2 | 90.4 | 4.8 | 61.9 | 32.6 |
| 3 0 −1 | 2.4638 | 36.44 | 2 | 86.5 | 4.4 | 56.1 | 26.7 |
| 1 2 1 | 2.4559 | 36.56 | 2 | 6.0 | 0.0 | 29.1 | 7.1 |
| 2 1 −3 | 2.4382 | 36.83 | 2 | 102.9 | 6.1 | 54.2 | 24.4 |
| 3 0 0 | 2.4376 | 36.84 | 2 | 96.4 | 5.3 | 31.8 | 8.4 |
| 3 −1 0 | 2.4355 | 36.88 | 2 | 68.6 | 2.7 | 33.2 | 9.2 |
| 1 −3 0 | 2.3632 | 38.05 | 2 | 114.6 | 7.0 | 55.5 | 24.1 |
| −3 1 1 | 2.3534 | 38.21 | 2 | 1.8 | 0.0 | 24.3 | 4.6 |
| 2 0 −3 | 2.3464 | 38.33 | 2 | 105.7 | 5.9 | 16.8 | 2.2 |
| 0 3 −3 | 2.3132 | 38.90 | 2 | 12.7 | 0.1 | 26.0 | 5.1 |
| 3 0 −2 | 2.2719 | 39.64 | 2 | 102.0 | 5.1 | 31.8 | 7.4 |
| 2 −3 1 | 2.2452 | 40.13 | 2 | 101.8 | 4.9 | 30.8 | 6.8 |
| −1 2 2 | 2.2385 | 40.25 | 2 | 90.5 | 3.9 | 41.3 | 12.1 |
| 3 1 −2 | 2.2227 | 40.55 | 2 | 132.0 | 8.1 | 62.6 | 27.4 |
| 3 0 1 | 2.2118 | 40.76 | 2 | 118.2 | 6.4 | 58.7 | 23.9 |
| 1 3 −3 | 2.2062 | 40.87 | 2 | 19.9 | 0.2 | 28.0 | 5.4 |
| 1 −3 3 | 2.2049 | 40.90 | 2 | 104.2 | 4.9 | 38.1 | 10.0 |
| 0 2 2 | 2.1967 | 41.05 | 2 | 52.4 | 1.2 | 31.5 | 6.8 |
| 3 1 0 | 2.1926 | 41.14 | 2 | 112.3 | 5.7 | 50.2 | 17.2 |
| 0 1 3 | 2.1664 | 41.66 | 2 | 62.3 | 1.7 | 35.7 | 8.5 |
| 2 −3 2 | 2.1623 | 41.74 | 2 | 143.4 | 8.9 | 32.4 | 7.0 |
| 1 1 −4 | 2.1457 | 42.08 | 2 | 75.2 | 2.4 | 32.8 | 7.0 |
| −2 1 3 | 2.0626 | 43.86 | 2 | 61.7 | 1.5 | 38.8 | 9.2 |
| −3 2 1 | 2.0568 | 43.99 | 2 | 3.8 | 0.0 | 37.2 | 8.4 |
| 2 2 1 | 2.0343 | 44.50 | 2 | 104.8 | 4.1 | 22.7 | 3.1 |
| 0 3 1 | 2.0290 | 44.62 | 2 | 32.6 | 0.4 | 33.4 | 6.6 |
| 3 2 −2 | 1.9956 | 45.41 | 2 | 2.7 | 0.0 | 27.2 | 4.2 |
| 3 −2 2 | 1.9937 | 45.46 | 2 | 3.1 | 0.0 | 27.1 | 4.2 |
| 2 1 −4 | 1.9865 | 45.63 | 2 | 134.1 | 6.4 | 26.6 | 4.0 |
| 0 3 −4 | 1.9832 | 45.71 | 2 | 122.6 | 5.3 | 20.3 | 2.3 |
| 1 1 3 | 1.9681 | 46.08 | 2 | 44.7 | 0.7 | 46.9 | 12.3 |
| 2 3 −3 | 1.9558 | 46.39 | 2 | 113.5 | 4.4 | 19.6 | 2.1 |
| 2 −3 3 | 1.9540 | 46.44 | 2 | 44.0 | 0.7 | 33.7 | 6.2 |
| 2 2 −4 | 1.9444 | 46.68 | 2 | 57.7 | 1.1 | 36.9 | 7.4 |
| 1 3 −4 | 1.9381 | 46.84 | 2 | 19.1 | 0.1 | 58.6 | 18.7 |
| 1 −4 1 | 1.9127 | 47.50 | 2 | 88.9 | 2.6 | 35.0 | 6.5 |
| 1 −3 4 | 1.8909 | 48.08 | 2 | 51.8 | 0.8 | 28.0 | 4.1 |
| 3 2 −3 | 1.8844 | 48.26 | 2 | 77.9 | 1.9 | 42.3 | 9.2 |
| 3 2 0 | 1.8642 | 48.81 | 2 | 77.0 | 1.8 | 38.5 | 7.5 |
| 4 0 −1 | 1.8601 | 48.93 | 2 | 129.0 | 5.1 | 46.1 | 10.7 |
| 1 −4 3 | 1.8486 | 49.25 | 2 | 86.7 | 2.2 | 31.9 | 5.1 |
| 1 4 −2 | 1.8480 | 49.27 | 2 | 94.6 | 2.7 | 35.9 | 6.4 |
| 2 3 0 | 1.8434 | 49.40 | 2 | 125.5 | 4.7 | 27.0 | 3.6 |
| −1 2 3 | 1.8096 | 50.39 | 2 | 61.7 | 1.1 | 36.5 | 6.4 |
| 2 −4 2 | 1.7968 | 50.77 | 2 | 41.1 | 0.5 | 34.1 | 5.5 |
| 4 0 −2 | 1.7920 | 50.92 | 2 | 122.4 | 4.2 | 39.9 | 7.5 |
| 1 −4 0 | 1.7888 | 51.02 | 2 | 2.4 | 0.0 | 30.0 | 4.2 |
| 2 3 −4 | 1.7801 | 51.28 | 2 | 100.4 | 2.7 | 43.7 | 8.9 |
| 3 −2 3 | 1.7629 | 51.82 | 2 | 50.9 | 0.7 | 33.3 | 5.1 |
| −1 3 2 | 1.7566 | 52.02 | 2 | 87.5 | 2.0 | 32.2 | 4.7 |
| 3 1 −4 | 1.7486 | 52.27 | 2 | 83.0 | 1.8 | 46.7 | 9.9 |
| 3 −1 3 | 1.7460 | 52.36 | 2 | 82.0 | 1.7 | 42.3 | 8.0 |
| 2 −1 4 | 1.7331 | 52.78 | 2 | 62.5 | 1.0 | 58.0 | 15.0 |
| 0 3 2 | 1.7193 | 53.24 | 2 | 128.3 | 4.1 | 51.8 | 11.8 |
| 4 −2 1 | 1.7192 | 53.24 | 2 | 138.2 | 4.8 | 50.9 | 11.4 |
| 2 1 3 | 1.7133 | 53.44 | 2 | 135.2 | 4.5 | 50.0 | 10.9 |
| 4 0 1 | 1.7102 | 53.54 | 2 | 89.3 | 2.0 | 41.3 | 7.4 |
| 2 −4 3 | 1.7093 | 53.57 | 2 | 118.9 | 3.5 | 32.8 | 4.7 |
| 2 −4 0 | 1.7091 | 53.58 | 2 | 163.9 | 6.6 | 68.5 | 20.4 |
| 4 1 0 | 1.7013 | 53.84 | 2 | 129.9 | 4.1 | 37.7 | 6.1 |
| −2 3 2 | 1.6970 | 53.99 | 2 | 123.1 | 3.7 | 38.2 | 6.2 |
| 3 3 −3 | 1.6788 | 54.62 | 2 | 83.1 | 1.6 | 41.5 | 7.3 |
| 3 −3 3 | 1.6771 | 54.68 | 2 | 32.8 | 0.3 | 34.5 | 5.0 |
| 2 4 −2 | 1.6621 | 55.22 | 2 | 133.4 | 4.1 | 59.0 | 14.4 |
| 4 1 −3 | 1.6528 | 55.56 | 2 | 128.8 | 3.8 | 34.7 | 4.9 |
| 1 −2 5 | 1.6431 | 55.91 | 2 | 5.2 | 0.0 | 39.2 | 6.2 |
| 2 1 −5 | 1.6414 | 55.98 | 2 | 61.1 | 0.8 | 33.2 | 4.5 |
| 3 0 3 | 1.6345 | 56.23 | 2 | 92.5 | 1.9 | 39.2 | 6.2 |
| 1 −3 5 | 1.6091 | 57.20 | 2 | 99.1 | 2.1 | 64.1 | 16.1 |
| 2 0 4 | 1.6051 | 57.36 | 2 | 148.1 | 4.6 | 58.8 | 13.5 |
| 2 4 −1 | 1.6045 | 57.38 | 2 | 155.1 | 5.1 | 85.0 | 28.2 |
| 1 0 −5 | 1.5960 | 57.72 | 2 | 96.1 | 1.9 | 64.0 | 15.8 |
| 4 −3 1 | 1.5880 | 58.04 | 2 | 73.0 | 1.1 | 66.6 | 17.0 |
| −4 2 2 | 1.5792 | 58.39 | 2 | 166.8 | 5.6 | 88.5 | 29.7 |
| 0 5 −2 | 1.5616 | 59.11 | 2 | 64.7 | 0.8 | 56.6 | 11.9 |
| −3 1 4 | 1.5584 | 59.25 | 2 | 24.3 | 0.1 | 61.6 | 14.1 |
| 0 5 −3 | 1.5544 | 59.41 | 2 | 69.2 | 0.9 | 32.9 | 4.0 |
| 0 4 −5 | 1.5492 | 59.63 | 2 | 81.0 | 1.3 | 34.6 | 4.4 |
| 4 2 0 | 1.5218 | 60.82 | 2 | 64.6 | 0.8 | 43.7 | 6.8 |
| −4 3 1 | 1.5131 | 61.21 | 2 | 126.6 | 2.9 | 45.9 | 7.5 |
| 3 1 −5 | 1.5107 | 61.31 | 2 | 74.7 | 1.0 | 34.4 | 4.2 |
| 1 −4 5 | 1.5039 | 61.62 | 2 | 60.8 | 0.7 | 33.3 | 3.9 |
| 3 −3 4 | 1.5029 | 61.67 | 2 | 84.2 | 1.3 | 40.0 | 5.6 |
| 1 4 1 | 1.4906 | 62.23 | 2 | 73.8 | 1.0 | 39.9 | 5.5 |
| 5 −1 0 | 1.4831 | 62.58 | 2 | 12.4 | 0.0 | 41.2 | 5.8 |
| 3 1 3 | 1.4735 | 63.04 | 2 | 83.7 | 1.2 | 45.1 | 6.9 |
| −2 3 3 | 1.4713 | 63.14 | 2 | 52.7 | 0.5 | 54.7 | 10.1 |
| 2 4 −5 | 1.4466 | 64.35 | 2 | 121.8 | 2.4 | 43.4 | 6.2 |
| 2 3 2 | 1.4449 | 64.43 | 2 | 40.5 | 0.3 | 45.9 | 6.9 |
| 0 2 −6 | 1.4437 | 64.49 | 2 | 102.8 | 1.7 | 39.2 | 5.0 |
| 5 −2 0 | 1.4407 | 64.64 | 2 | 77.0 | 1.0 | 42.3 | 5.8 |
| −1 1 5 | 1.4379 | 64.78 | 2 | 71.1 | 0.8 | 43.2 | 6.1 |
| 3 3 1 | 1.4283 | 65.27 | 2 | 9.4 | 0.0 | 36.6 | 4.3 |
| 4 1 2 | 1.4220 | 65.60 | 2 | 28.8 | 0.1 | 35.8 | 4.1 |
| 1 1 −6 | 1.4164 | 65.89 | 2 | 74.5 | 0.9 | 37.4 | 4.4 |
| 2 2 −6 | 1.4121 | 66.12 | 2 | 14.3 | 0.0 | 37.8 | 4.5 |
| 5 0 −3 | 1.3937 | 67.10 | 2 | 8.4 | 0.0 | 50.4 | 7.9 |
| 0 5 −5 | 1.3879 | 67.42 | 2 | 61.5 | 0.6 | 45.1 | 6.3 |
| 3 −5 2 | 1.3874 | 67.45 | 2 | 10.2 | 0.0 | 39.2 | 4.7 |
| 1 3 3 | 1.3808 | 67.82 | 2 | 77.2 | 0.9 | 38.5 | 4.5 |
| 0 4 −6 | 1.3689 | 68.49 | 2 | 122.6 | 2.2 | 54.3 | 8.9 |
| 2 5 −4 | 1.3636 | 68.79 | 2 | 8.5 | 0.0 | 40.1 | 4.8 |
| 4 1 −5 | 1.3576 | 69.14 | 2 | 49.8 | 0.3 | 53.7 | 8.6 |
| 2 0 5 | 1.3510 | 69.52 | 2 | 78.0 | 0.8 | 39.0 | 4.5 |

## Limits

As a test, six supercells were drawn from the harmonic phonons' own distribution of displacements, with zero-point motion. This is the rms force that the harmonic constants miss in them, as a share of the whole, at the first of 100, 300 and 600 K where it passes 40%. The test's supercell is smaller than the phonons', and has harmonic constants of its own. A large share need not shift an element's mean frequency much.

| T (K) | All atoms of S2 | S | Cl | Pd |
| --- | --- | --- | --- | --- |
| 300 | 40% | 46% | 46% | 21% |

Texture, absorption, anomalous scattering and diffuse scattering are left out. In S2 40% of the rms force at 300 K isn't harmonic, so its values at that temperature and above are rough. No separate long-range electric term is added to the phonons, so the splitting of longitudinal from transverse optical modes is missing at Γ and rough near it.
